# The orderings of Sr3Y13Al4 on framework F2

Sr3Y13Al4 is treated as an alloy, with no charges. This lists ways in which its elements can be arranged on one framework, each relaxed, atoms and cell together. These energies come from a learned interatomic potential, not from DFT, and are for static structures at zero pressure.

Framework F2 was taken from state S2. In its cell of 60 atoms, Sr and Y share sites, which gives 1677106640 arrangements. With the shared sites taken as alike it has space group C2/m, and 12 symmetry operations map the cell on itself. 892 distinct ones were relaxed. A lattice cluster expansion proposed most of them, by importance sampling, but every energy is the potential's own.

The mean cell, in Å and degrees: a 8.465, b 8.462, c 26.061, α 87.9, β 92.1, γ 97.4
Its other atoms, in fractional coordinates:
Al 0.659 0.005 0.895
Al 0.793 0.209 0.633
Al 0.524 0.479 0.076
Al 0.597 0.400 0.455
Al 0.327 0.674 0.895
Al 0.459 0.874 0.633
Al 0.187 0.143 0.076
Al 0.268 0.069 0.455
Al 0.995 0.341 0.895
Al 0.125 0.540 0.633
Al 0.855 0.811 0.076
Al 0.932 0.735 0.454
The shared sites:
1 0.595 0.072 0.404
2 0.468 0.199 0.687
3 0.859 0.142 0.126
4 0.985 0.013 0.841
5 0.997 0.006 0.363
6 0.809 0.860 0.599
7 0.533 0.133 0.039
8 0.647 0.355 0.930
9 0.530 0.135 0.544
10 0.923 0.077 0.985
11 0.755 0.912 0.241
12 0.920 0.081 0.490
13 0.736 0.931 0.725
14 0.457 0.207 0.168
15 0.722 0.283 0.804
16 0.700 0.300 0.289
17 0.262 0.739 0.404
18 0.134 0.864 0.686
19 0.525 0.808 0.125
20 0.652 0.680 0.841
21 0.663 0.671 0.362
22 0.475 0.523 0.598
23 0.199 0.800 0.038
24 0.312 0.021 0.930
25 0.197 0.804 0.544
26 0.590 0.742 0.985
27 0.423 0.579 0.241
28 0.587 0.748 0.490
29 0.397 0.601 0.724
30 0.125 0.877 0.167
31 0.383 0.944 0.802
32 0.365 0.969 0.288
33 0.927 0.404 0.404
34 0.801 0.535 0.689
35 0.190 0.476 0.126
36 0.321 0.348 0.840
37 0.328 0.336 0.361
38 0.143 0.191 0.599
39 0.865 0.468 0.038
40 0.977 0.689 0.929
41 0.865 0.470 0.543
42 0.257 0.409 0.986
43 0.088 0.243 0.242
44 0.253 0.412 0.490
45 0.068 0.267 0.724
46 0.791 0.541 0.168
47 0.054 0.614 0.804
48 0.033 0.636 0.288

Each line gives the elements on the shared sites in that order, the space group before relaxing if it isn't P1, the number of arrangements that symmetry makes the same as this one, the relaxed volume in Å³/atom, and the energy in meV per atom above the lowest state of Sr3Y13Al4 that the search found. These are the 100 lowest of the 892, in no order.

Sr Y Y Y Y Y Y Y Y Y Sr Y Y Y Y Sr Y Y Y Y Y Y Y Y Y Y Sr Y Y Sr Y Sr Y Y Y Y Y Y Y Y Y Y Sr Y Y Sr Y Sr, Cm, ×6, 31.18, +11.5
Y Y Y Y Sr Y Y Y Y Y Sr Y Y Y Y Sr Y Y Y Y Sr Y Y Y Y Y Y Y Y Sr Y Sr Y Y Y Y Y Y Y Y Y Y Sr Y Y Sr Y Sr, ×12, 31.25, +8.7
Y Y Y Y Y Y Y Y Y Y Sr Y Y Y Y Sr Y Y Sr Y Y Y Y Y Y Y Sr Y Y Sr Y Sr Y Y Y Y Y Y Y Y Y Y Sr Y Y Sr Y Sr, ×12, 31.19, +8.4
Sr Y Y Y Y Y Y Y Y Y Sr Y Y Sr Y Sr Y Y Y Y Y Y Y Y Y Y Sr Y Y Sr Y Sr Y Y Y Y Y Y Y Y Y Y Y Y Y Sr Y Sr, ×12, 31.13, +17.3
Y Y Y Y Sr Y Y Y Y Y Sr Y Y Sr Y Sr Y Y Y Y Sr Y Y Y Y Y Y Y Y Sr Y Sr Y Y Y Y Y Y Y Y Y Y Y Y Y Sr Y Sr, Cm, ×6, 31.20, +14.3
Y Y Y Y Y Y Y Y Y Y Sr Y Y Sr Y Sr Y Y Y Y Y Y Y Y Y Y Y Y Y Y Y Sr Sr Y Y Y Sr Y Y Y Y Y Sr Y Y Sr Y Sr, ×12, 31.19, +16.9
Y Y Sr Y Sr Y Y Y Y Y Sr Y Y Sr Y Sr Y Y Y Y Sr Y Y Y Y Y Sr Y Y Y Y Sr Y Y Y Y Y Y Y Y Y Y Sr Y Y Y Y Y, ×12, 31.25, +16.2
Y Y Y Y Sr Y Y Y Y Y Sr Y Y Y Y Sr Y Y Y Y Y Y Y Y Y Y Sr Y Y Sr Y Y Y Y Sr Y Y Y Y Y Y Y Sr Y Y Sr Y Sr, ×12, 31.26, +13.6
Y Y Y Y Sr Y Y Y Y Y Sr Y Y Sr Y Sr Y Y Y Y Y Y Y Y Y Y Sr Y Y Sr Y Y Y Y Y Y Sr Y Y Y Y Y Y Y Y Sr Y Sr, Cm, ×6, 31.17, +14.4
Y Y Y Y Sr Y Y Y Y Y Sr Y Y Sr Y Sr Y Y Y Y Y Y Y Y Y Y Sr Y Y Y Y Y Y Y Sr Y Y Y Y Y Y Y Sr Y Y Sr Y Sr, ×12, 31.23, +13.8
Y Y Y Y Sr Y Y Y Y Y Sr Y Y Y Y Sr Y Y Y Y Y Y Y Y Y Y Sr Y Y Sr Y Sr Y Y Y Y Y Y Y Y Y Y Sr Y Y Sr Y Sr, ×12, 31.27, +2.7
Y Y Y Y Y Y Y Sr Y Y Sr Y Y Sr Y Sr Y Y Y Y Y Y Y Y Y Y Sr Y Y Sr Y Sr Y Y Y Y Y Y Y Y Y Y Sr Y Y Y Y Sr, ×12, 31.16, +13.3
Y Y Y Y Y Y Y Y Y Y Sr Y Y Sr Y Sr Y Y Y Y Y Y Y Y Y Y Sr Y Y Sr Y Sr Y Y Y Y Y Y Sr Y Y Y Sr Y Y Y Y Sr, Cm, ×6, 31.17, +15.1
Y Y Y Y Y Y Y Y Y Y Sr Y Y Sr Y Sr Y Y Y Y Y Y Y Y Y Y Sr Y Y Sr Sr Sr Y Y Y Y Y Y Y Y Y Y Sr Y Y Y Y Sr, Cm, ×6, 31.21, +10.0
Y Y Y Y Sr Y Y Y Y Y Sr Y Y Y Y Y Y Y Sr Y Y Y Y Y Y Y Sr Y Y Sr Y Sr Y Y Y Y Y Y Y Y Y Y Sr Y Y Sr Y Sr, ×12, 31.22, +13.8
Y Y Y Y Sr Y Y Y Y Y Sr Y Y Y Y Sr Y Y Y Y Sr Y Y Y Y Y Y Y Y Sr Y Y Y Y Y Y Sr Y Y Y Y Y Sr Y Y Sr Y Sr, ×12, 31.20, +13.9
Y Y Y Y Y Y Y Y Y Y Sr Y Y Y Y Sr Y Y Sr Y Y Y Y Y Y Y Sr Y Y Sr Y Y Y Y Y Y Sr Y Y Y Y Y Sr Y Y Sr Y Sr, ×12, 31.23, +14.2
Y Y Y Sr Y Y Y Y Y Y Sr Y Y Sr Y Sr Y Y Y Y Y Y Y Y Y Y Sr Y Y Sr Y Sr Y Y Y Y Y Y Y Y Y Y Sr Y Y Sr Y Y, ×12, 31.19, +13.2
Y Y Y Y Y Y Y Y Y Y Sr Y Y Sr Y Y Y Y Y Y Y Y Y Y Y Y Sr Y Y Sr Y Sr Y Y Y Y Y Y Sr Y Y Y Sr Y Y Sr Y Sr, ×12, 31.17, +15.7
Y Y Y Y Y Y Y Y Y Y Sr Y Y Sr Y Sr Y Y Y Y Y Y Y Y Y Y Sr Y Y Sr Y Sr Sr Y Y Y Y Y Y Y Y Y Sr Y Y Sr Y Y, ×12, 31.16, +14.8
Y Y Y Y Y Y Y Y Y Y Sr Y Y Y Y Sr Y Sr Y Y Y Y Y Y Y Y Sr Y Y Sr Y Sr Y Y Y Y Y Y Y Y Y Y Sr Y Y Sr Y Sr, ×12, 31.19, +11.7
Y Y Y Y Y Y Y Y Y Y Sr Y Y Y Y Y Y Y Y Y Sr Y Y Y Y Y Sr Y Y Sr Y Sr Sr Y Y Y Sr Y Y Y Y Y Sr Y Y Y Y Sr, ×12, 31.17, +16.7
Y Y Y Y Y Y Y Y Y Y Sr Y Y Sr Y Sr Y Y Y Y Y Y Y Y Y Y Sr Y Y Sr Y Sr Y Y Y Y Y Sr Y Y Y Y Sr Y Y Sr Y Y, ×12, 31.16, +15.2
Y Y Y Y Y Y Y Y Sr Y Sr Y Y Y Y Sr Y Y Y Y Sr Y Y Y Y Y Sr Y Y Y Y Sr Y Y Y Y Y Y Y Y Y Y Sr Y Y Sr Y Sr, ×12, 31.20, +13.4
Y Y Sr Y Y Y Y Y Y Y Sr Y Y Sr Y Sr Y Y Y Y Y Y Y Y Y Y Sr Y Y Sr Y Sr Y Y Y Y Y Y Y Y Y Y Y Y Y Sr Y Sr, ×12, 31.14, +13.8
Y Y Y Y Sr Y Y Y Y Y Sr Y Y Y Y Sr Y Y Y Y Sr Y Y Y Y Y Sr Y Y Sr Y Sr Y Y Y Y Sr Y Y Y Y Y Y Y Y Y Y Sr, ×12, 31.24, +6.0
Y Y Y Y Y Y Y Y Y Y Sr Y Y Sr Y Sr Y Y Y Y Y Y Y Y Sr Y Sr Y Y Y Y Sr Y Y Y Y Sr Y Y Y Y Y Sr Y Y Sr Y Y, ×12, 31.22, +17.6
Y Y Y Y Y Y Y Y Y Y Sr Y Y Sr Y Sr Y Y Sr Y Y Y Y Y Y Y Sr Y Y Sr Y Y Y Y Y Y Y Y Y Y Y Y Sr Y Y Sr Y Sr, Cm, ×6, 31.20, +8.8
Y Y Sr Y Y Y Y Y Y Y Sr Y Y Sr Y Sr Y Y Y Y Sr Y Y Y Y Y Y Y Y Y Y Sr Y Y Y Y Y Y Y Y Y Y Sr Y Y Sr Y Sr, ×12, 31.19, +15.4
Y Y Y Y Y Y Y Y Y Y Sr Y Y Sr Y Sr Sr Y Y Y Y Y Y Y Y Y Sr Y Y Y Y Sr Y Y Y Y Sr Y Y Y Y Y Sr Y Y Y Y Sr, ×12, 31.18, +11.3
Y Y Y Y Y Y Y Y Y Y Y Y Y Y Y Sr Y Y Y Y Sr Y Y Y Y Y Sr Y Sr Sr Y Sr Y Y Y Y Sr Y Y Y Y Y Sr Y Y Y Y Sr, ×12, 31.24, +15.6
Y Y Y Y Y Y Y Y Y Y Sr Y Y Y Y Sr Y Y Y Y Y Sr Y Y Y Y Sr Y Y Sr Y Sr Y Y Y Y Y Y Y Y Y Y Sr Y Y Sr Y Sr, ×12, 31.16, +13.5
Y Y Y Y Y Y Y Y Y Y Sr Y Y Sr Y Sr Y Y Y Y Y Y Y Y Y Y Sr Y Y Sr Y Sr Y Y Y Sr Y Y Y Y Y Y Sr Y Y Sr Y Y, Cm, ×6, 31.19, +13.2
Y Y Y Y Y Y Y Y Y Y Sr Y Y Sr Y Sr Y Y Y Sr Y Y Y Y Y Y Sr Y Y Sr Y Sr Y Y Y Y Y Y Y Y Y Y Y Y Y Sr Y Sr, Cm, ×6, 31.13, +17.5
Y Y Y Y Sr Y Y Y Y Y Sr Y Y Y Y Sr Y Y Y Y Y Y Y Y Y Y Sr Y Y Y Y Sr Y Y Y Y Sr Y Y Y Y Y Sr Y Y Sr Y Sr, Cm, ×6, 31.30, +2.7
Y Y Y Y Y Y Y Y Y Y Sr Y Y Sr Y Sr Y Y Y Y Y Y Y Y Y Y Sr Y Sr Sr Y Sr Y Y Y Y Y Y Y Y Y Y Y Y Y Sr Y Sr, ×12, 31.15, +16.0
Y Y Y Y Y Y Y Y Y Y Sr Y Y Y Y Sr Y Y Y Y Sr Y Y Y Y Y Sr Y Y Y Y Sr Y Y Y Y Sr Y Y Y Y Y Sr Y Y Y Sr Sr, ×12, 31.21, +10.0
Y Y Y Y Y Y Y Y Y Y Sr Y Y Sr Y Sr Y Y Y Y Y Y Y Y Y Y Sr Y Y Sr Sr Sr Y Y Y Y Y Y Y Y Y Y Sr Y Y Sr Y Y, ×12, 31.20, +11.8
Y Y Y Y Y Y Y Y Y Sr Sr Y Y Sr Y Sr Y Y Y Y Y Y Y Y Y Y Sr Y Y Y Y Sr Y Y Y Y Y Y Y Y Y Y Sr Y Y Sr Y Sr, Cm, ×6, 31.21, +12.1
Y Y Y Y Sr Y Y Y Y Y Sr Y Y Sr Y Sr Y Y Y Y Y Y Y Y Y Y Sr Y Sr Y Y Sr Y Y Y Y Y Y Y Y Y Y Sr Y Y Y Y Sr, ×12, 31.23, +11.1
Y Y Y Y Y Y Y Y Y Y Sr Y Y Y Y Y Y Y Y Y Sr Y Y Y Y Y Sr Y Sr Sr Y Sr Y Y Y Y Y Y Y Y Y Y Sr Y Y Sr Y Sr, ×12, 31.23, +15.3
Y Y Y Y Sr Y Y Y Y Y Sr Y Y Y Y Sr Y Y Y Y Sr Y Y Y Y Y Sr Y Y Y Y Y Sr Y Y Y Sr Y Y Y Y Y Sr Y Y Y Y Sr, Cm, ×6, 31.15, +12.9
Y Y Y Y Y Y Y Y Y Sr Sr Y Y Y Y Sr Y Y Y Y Y Y Y Y Y Y Sr Y Y Sr Y Sr Y Y Y Y Y Y Y Y Y Y Sr Y Y Sr Y Sr, ×12, 31.20, +12.7
Y Y Y Y Y Y Y Y Y Y Sr Y Y Sr Y Sr Y Y Y Y Sr Y Y Y Y Y Sr Y Y Sr Y Y Y Y Y Y Y Y Y Y Y Y Sr Y Y Sr Y Sr, Cm, ×6, 31.24, +6.0
Y Y Y Sr Sr Y Y Y Y Y Y Y Y Y Y Sr Y Y Y Y Sr Y Y Y Y Y Sr Y Y Y Y Sr Y Y Y Y Sr Y Y Y Y Y Sr Y Y Y Y Sr, ×12, 31.19, +13.4
Y Y Y Y Sr Y Sr Y Y Y Y Y Y Y Y Sr Y Y Y Y Sr Y Y Y Y Y Sr Y Y Y Y Sr Y Y Y Y Sr Y Y Y Y Y Sr Y Y Y Y Sr, Cm, ×6, 31.16, +16.3
Y Y Y Y Sr Y Y Y Y Y Sr Y Y Y Y Sr Sr Y Y Y Sr Y Y Y Y Y Y Y Y Y Y Sr Y Y Y Y Sr Y Y Y Y Y Y Y Y Sr Y Sr, ×12, 31.20, +14.3
Y Y Y Y Sr Y Y Y Y Y Sr Y Y Y Y Sr Y Y Y Y Sr Y Y Y Y Y Sr Y Y Y Y Sr Y Sr Y Y Y Y Y Y Y Y Sr Y Y Y Y Sr, ×12, 31.19, +11.6
Y Y Y Y Sr Y Y Y Y Y Sr Y Y Y Y Sr Y Y Y Y Sr Y Y Y Y Y Y Y Y Y Y Sr Y Y Y Y Sr Y Y Y Sr Y Sr Y Y Y Y Sr, ×12, 31.20, +14.4
Y Y Y Y Y Y Y Y Y Y Sr Y Y Sr Y Sr Y Y Y Y Sr Y Y Y Y Y Sr Y Y Y Y Sr Y Y Y Y Y Y Y Y Y Sr Sr Y Y Y Y Sr, ×12, 31.21, +13.6
Y Y Y Y Y Y Y Y Y Y Sr Y Y Sr Y Sr Y Y Y Sr Y Y Y Y Y Y Y Y Y Sr Y Sr Y Y Y Y Y Y Y Y Y Y Sr Y Y Sr Y Sr, ×12, 31.14, +17.5
Y Y Y Sr Y Y Y Y Y Y Sr Y Y Sr Y Sr Y Y Y Y Y Y Y Y Y Y Sr Y Y Y Y Sr Y Y Y Y Y Y Y Y Y Y Sr Y Y Sr Y Sr, Cm, ×6, 31.20, +11.6
Y Y Y Y Y Y Y Y Sr Y Sr Y Y Sr Y Sr Y Y Y Y Y Y Y Y Y Y Sr Y Y Y Y Sr Y Y Y Y Y Y Y Y Y Y Sr Y Y Sr Y Sr, ×12, 31.21, +12.1
Y Y Sr Y Sr Y Y Y Y Y Sr Y Y Sr Y Y Y Y Y Y Y Y Y Y Y Y Sr Y Y Sr Y Sr Y Y Y Y Y Y Y Y Y Y Sr Y Y Y Y Sr, ×12, 31.20, +14.3
Y Y Y Y Sr Y Y Y Y Y Sr Y Y Y Sr Sr Y Y Y Y Sr Y Y Y Y Y Sr Y Y Y Y Sr Y Y Y Y Y Y Y Y Y Y Sr Y Y Sr Y Y, ×12, 31.19, +17.0
Y Y Y Y Sr Y Y Y Y Y Sr Y Y Y Y Y Y Y Y Y Sr Y Y Y Y Y Sr Y Sr Y Y Sr Y Y Y Y Y Y Y Y Y Y Sr Y Y Sr Y Sr, ×12, 31.17, +17.5
Y Y Y Y Sr Y Y Y Y Y Sr Sr Y Y Y Sr Y Y Y Y Y Y Y Y Y Y Sr Y Y Sr Y Sr Y Y Y Y Y Y Y Y Y Y Sr Y Y Y Y Sr, Cm, ×6, 31.17, +15.3
Y Y Y Y Sr Y Y Y Y Y Sr Y Y Sr Y Y Y Y Y Y Sr Y Y Y Y Y Sr Y Y Sr Y Sr Y Y Y Y Y Y Y Y Y Y Sr Y Y Sr Y Y, ×12, 31.21, +12.1
Y Y Y Y Sr Y Y Y Y Y Y Y Y Y Y Sr Y Y Y Y Sr Y Y Y Y Y Sr Y Y Sr Y Sr Y Y Y Y Y Y Y Y Y Y Sr Y Y Sr Y Sr, Cm, ×6, 31.22, +8.8
Y Y Y Y Y Y Y Y Y Y Sr Y Y Y Y Sr Y Y Y Y Sr Y Y Y Y Y Sr Y Y Sr Y Sr Y Y Sr Y Y Y Y Y Y Y Sr Y Y Y Y Sr, ×12, 31.20, +11.1
Y Y Y Y Y Y Y Y Y Y Sr Y Y Sr Y Y Y Y Y Y Y Y Y Y Y Y Sr Y Sr Sr Y Sr Y Y Y Y Y Y Y Y Y Y Sr Y Y Sr Y Sr, Cm, ×6, 31.20, +11.7
Y Y Y Y Y Y Y Y Y Y Sr Sr Y Sr Y Sr Y Y Y Y Y Y Y Y Y Y Sr Y Y Y Y Sr Y Y Y Y Y Y Y Y Y Y Sr Y Y Sr Y Sr, Cm, ×6, 31.16, +15.1
Sr Y Y Y Sr Y Y Y Y Y Sr Y Y Y Y Sr Y Y Y Y Sr Y Y Y Y Y Sr Y Y Y Y Sr Y Y Y Y Sr Y Y Y Y Y Y Y Y Y Y Sr, ×12, 31.21, +8.4
Y Y Y Y Sr Y Y Y Y Y Sr Y Y Sr Y Sr Y Y Y Y Sr Y Y Y Y Y Sr Y Y Sr Y Sr Y Y Y Y Y Y Y Y Y Y Sr Y Y Y Y Y, ×12, 31.27, +8.2
Y Y Sr Y Y Y Y Y Y Y Sr Y Y Sr Y Sr Y Y Y Y Y Y Y Y Y Y Sr Y Y Y Y Sr Y Y Sr Y Y Y Y Y Y Y Sr Y Y Sr Y Y, ×12, 31.18, +17.5
Y Y Y Y Sr Y Y Y Y Y Y Y Y Y Y Sr Y Y Y Y Sr Y Y Y Y Y Sr Y Y Y Y Sr Sr Y Y Y Sr Y Y Y Y Y Y Y Y Sr Y Sr, ×12, 31.18, +14.4
Sr Y Y Y Y Y Y Y Y Y Sr Y Y Sr Y Sr Y Y Y Y Y Y Y Y Y Y Sr Y Y Sr Y Sr Y Y Y Y Y Y Y Y Y Y Sr Y Y Sr Y Y, Cm, ×6, 31.18, +12.3
Y Y Y Y Y Y Y Y Y Y Sr Sr Y Y Y Sr Y Y Y Y Sr Y Y Y Y Y Sr Y Y Sr Y Sr Y Y Y Y Y Y Y Y Y Y Sr Y Y Y Y Sr, ×12, 31.19, +16.1
Y Y Y Y Y Y Y Y Y Y Sr Sr Y Y Y Sr Y Y Y Y Y Y Y Y Y Y Sr Y Y Sr Y Sr Y Y Y Y Y Y Y Y Y Y Sr Y Y Sr Y Sr, ×12, 31.16, +15.1
Y Y Y Y Y Y Y Y Y Y Y Y Y Sr Sr Sr Y Y Y Y Y Y Y Y Y Y Sr Y Y Sr Y Sr Y Y Y Y Sr Y Y Y Y Y Sr Y Y Y Y Sr, ×12, 31.20, +17.2
Y Y Y Y Y Y Y Y Y Y Sr Y Y Sr Y Sr Y Y Y Y Y Y Y Y Y Y Sr Y Y Sr Y Sr Y Y Y Sr Sr Y Y Y Y Y Sr Y Y Y Y Y, ×12, 31.20, +17.0
Y Y Y Y Sr Y Y Y Y Y Sr Y Y Sr Y Sr Y Y Y Y Y Y Y Y Y Y Sr Y Sr Sr Y Sr Y Y Y Y Y Y Y Y Y Y Sr Y Y Y Y Y, ×12, 31.22, +15.4
Y Y Y Y Y Y Y Y Y Y Sr Y Y Y Y Sr Sr Y Y Y Y Y Y Y Y Y Sr Y Y Sr Y Sr Y Y Y Y Y Y Y Y Y Y Sr Y Y Sr Y Sr, ×12, 31.18, +11.4
Y Y Y Y Sr Y Y Y Y Y Sr Y Y Sr Y Sr Y Y Y Y Y Y Y Y Y Y Y Y Y Sr Y Sr Y Y Y Y Y Y Y Y Y Y Sr Y Y Sr Y Sr, Cm, ×6, 31.23, +8.7
Y Y Y Y Sr Y Y Y Y Y Sr Y Y Sr Y Sr Y Y Y Y Sr Y Y Y Y Y Y Y Y Sr Y Sr Y Y Y Y Y Y Y Y Y Y Sr Y Y Y Y Sr, ×12, 31.27, +9.0
Y Y Y Y Y Y Y Y Y Y Sr Y Y Sr Y Sr Y Y Sr Y Y Y Y Y Y Y Sr Y Y Sr Y Sr Y Y Y Y Y Y Y Y Y Y Sr Y Y Y Y Sr, Cm, ×6, 31.22, +8.3
Y Y Y Y Y Y Y Y Y Y Sr Y Y Sr Y Sr Y Y Y Y Y Y Y Sr Y Y Sr Y Y Sr Y Y Y Y Y Y Y Y Y Y Y Y Sr Y Y Sr Y Sr, Cm, ×6, 31.15, +14.9
Sr Y Y Y Sr Y Y Y Y Y Y Y Y Y Y Sr Sr Y Y Y Sr Y Y Y Y Y Sr Y Y Y Y Sr Y Y Y Y Sr Y Y Y Y Y Y Y Y Y Y Sr, ×12, 31.15, +15.0
Y Y Y Y Y Y Y Y Y Y Sr Y Y Y Y Sr Y Y Y Y Y Y Y Y Y Y Sr Y Y Sr Y Sr Y Y Y Y Y Y Sr Y Y Y Sr Y Y Sr Y Sr, ×12, 31.17, +13.9
Y Y Y Y Y Y Y Y Y Y Sr Y Y Y Y Sr Y Y Y Y Y Y Y Y Y Y Sr Y Y Sr Sr Sr Y Y Y Y Y Y Y Y Y Y Sr Y Y Sr Y Sr, ×12, 31.21, +10.0
Y Y Y Y Y Y Y Y Y Y Sr Y Y Sr Y Y Y Y Y Y Y Y Y Y Y Y Sr Y Y Sr Y Sr Y Y Y Y Y Y Y Sr Y Y Sr Y Y Sr Y Sr, ×12, 31.15, +14.9
Y Y Y Y Y Y Y Y Y Y Sr Y Y Y Y Sr Y Y Sr Y Sr Y Y Y Y Y Sr Y Y Y Y Sr Y Y Y Y Y Y Y Y Y Y Sr Y Y Sr Y Sr, Cm, ×6, 31.17, +11.2
Y Y Y Y Sr Y Y Y Y Y Sr Y Y Y Y Sr Sr Y Y Y Sr Y Y Y Y Y Y Y Y Y Y Sr Sr Y Y Y Sr Y Y Y Y Y Y Y Y Y Y Sr, Cm, ×6, 31.15, +15.2
Y Y Y Y Y Y Y Y Y Y Sr Y Y Sr Y Sr Y Y Y Y Y Y Y Y Y Y Sr Y Sr Y Y Sr Y Y Y Y Sr Y Y Y Y Y Sr Y Y Y Y Sr, ×12, 31.20, +11.2
Y Y Y Y Y Y Y Y Y Y Sr Y Y Sr Y Sr Y Y Y Y Y Y Y Y Y Y Sr Y Sr Sr Y Sr Y Y Y Y Y Y Y Y Y Y Sr Y Y Sr Y Y, ×12, 31.21, +11.7
Y Y Y Y Y Y Y Y Y Y Sr Y Y Sr Sr Y Y Y Y Y Y Y Y Y Y Y Sr Y Y Sr Y Sr Y Y Y Y Y Y Y Y Y Y Sr Y Y Sr Y Sr, Cm, ×6, 31.21, +11.8
Y Y Y Y Sr Y Y Y Y Y Sr Y Y Y Y Sr Y Y Sr Y Sr Y Y Y Y Y Sr Y Y Y Y Y Y Y Y Y Sr Y Y Y Y Y Sr Y Y Y Y Sr, Cm, ×6, 31.12, +17.5
Y Y Y Y Y Y Y Y Y Y Sr Y Y Sr Y Y Y Y Sr Y Y Y Y Y Y Y Sr Y Y Sr Y Y Y Y Y Y Sr Y Y Y Y Y Sr Y Y Sr Y Sr, ×12, 31.19, +15.1
Y Y Y Y Sr Y Y Y Y Y Sr Y Y Y Y Sr Y Y Y Y Sr Y Y Y Y Y Y Y Y Sr Y Sr Y Y Y Y Sr Y Y Y Y Y Sr Y Y Sr Y Y, ×12, 31.18, +14.3
Y Y Y Y Y Y Y Y Y Y Sr Y Y Sr Y Sr Y Y Y Y Y Y Y Y Y Sr Sr Y Y Sr Y Y Y Y Y Y Y Y Y Y Y Y Sr Y Y Sr Y Sr, Cm, ×6, 31.19, +14.4
Y Y Sr Y Sr Y Y Y Y Y Sr Y Y Y Y Sr Y Y Y Y Sr Y Y Y Y Y Sr Y Y Sr Y Y Y Y Y Y Y Y Y Y Y Y Sr Y Y Y Y Sr, ×12, 31.16, +17.3
Y Y Y Y Y Y Y Y Y Y Sr Y Y Sr Y Sr Y Y Y Y Y Y Y Y Y Y Sr Y Y Sr Y Sr Y Y Y Y Y Y Y Y Y Y Sr Y Y Sr Y Sr, Cm, ×2, 31.24, +0.4
Y Y Y Y Y Y Y Y Y Y Sr Y Y Sr Y Sr Y Y Y Y Y Y Y Y Sr Y Sr Y Y Sr Y Y Y Y Y Y Y Y Y Y Y Y Sr Y Y Sr Y Sr, ×12, 31.20, +13.8
Y Y Y Y Sr Y Y Y Y Y Sr Y Y Sr Y Sr Y Y Sr Y Sr Y Y Y Y Y Sr Y Y Y Y Sr Y Y Y Y Y Y Y Y Y Y Y Y Y Y Y Sr, ×12, 31.22, +15.2
Y Y Y Y Y Y Y Y Y Y Sr Y Y Sr Y Y Y Y Y Y Y Y Y Y Y Y Sr Y Y Sr Y Sr Y Y Y Y Y Y Y Y Y Y Sr Sr Y Sr Y Sr, ×12, 31.15, +16.5
Y Y Y Y Sr Y Y Y Y Y Sr Y Y Y Y Sr Y Y Y Y Y Y Y Y Y Y Sr Y Y Sr Y Sr Y Y Y Y Sr Y Y Y Y Y Sr Y Y Sr Y Y, ×12, 31.23, +9.5
Y Y Y Y Sr Y Y Y Y Y Sr Y Y Y Y Sr Y Y Y Y Sr Y Y Y Y Y Sr Y Y Sr Y Sr Y Y Y Y Sr Y Y Y Y Y Sr Y Y Y Y Y, ×12, 31.21, +9.2
Y Y Y Y Sr Y Y Y Y Y Sr Y Y Y Y Y Y Y Y Y Y Y Y Y Y Y Sr Y Y Sr Y Sr Y Y Y Sr Y Y Y Y Y Y Sr Y Y Sr Y Sr, ×12, 31.21, +17.1
Y Y Y Y Sr Y Y Y Y Y Sr Y Y Sr Y Sr Y Y Y Y Sr Y Y Y Y Y Sr Y Y Sr Y Sr Y Y Y Y Sr Y Y Y Y Y Y Y Y Y Y Y, ×12, 31.19, +13.0
Y Y Y Y Sr Y Y Y Y Y Sr Y Y Y Y Sr Y Y Y Y Y Y Y Y Y Y Y Y Sr Sr Y Sr Y Y Y Y Sr Y Y Y Y Y Sr Y Y Y Y Sr, ×12, 31.22, +15.5

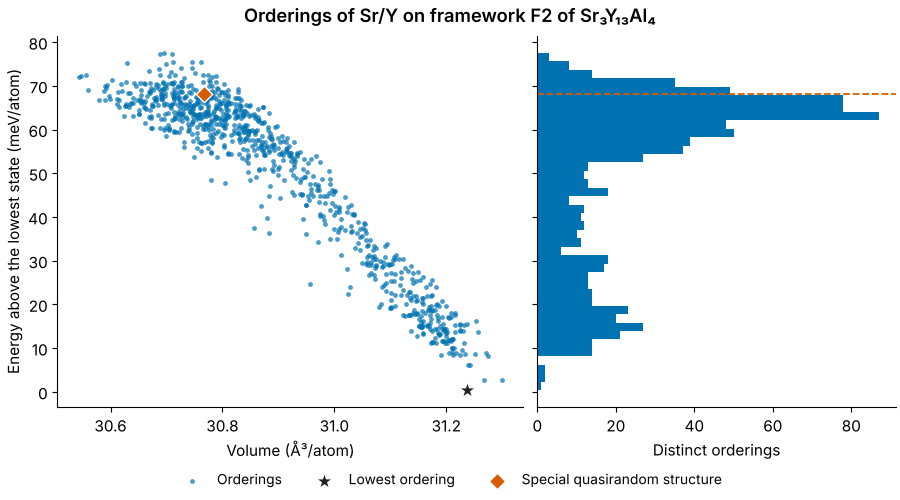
A sample of 892 orderings of Sr/Y in the 60-atom cell of framework F2, weighted towards low energies, lies from +0.4 to +77.6 meV/atom once relaxed. The special quasirandom structure lies at +68.0.
